# The orderings of Ru5W3O20 on framework F2

The nominal charges in Ru5W3O20 are Ru +5, W +5 and O -2. This lists ways in which its elements can be arranged on one framework, each relaxed, atoms and cell together. These energies come from a learned interatomic potential, not from DFT, and are for static structures at zero pressure.

Framework F2 was taken from state S257. In its cell of 56 atoms, Ru and W share sites, which gives 8008 arrangements. With the shared sites taken as alike it has space group C2/c, and 8 symmetry operations map the cell on itself. Symmetry leaves 1050 distinct ones, and all were relaxed.

The mean cell, in Å and degrees: a 7.595, b 9.302, c 9.422, α 75.4, β 72.0, γ 77.3
Its other atoms, in fractional coordinates:
O 0.768 0.639 0.357
O 0.481 0.113 0.062
O 0.731 0.865 0.139
O 0.018 0.389 0.436
O 0.374 0.626 0.454
O 0.624 0.376 0.546
O 0.089 0.121 0.665
O 0.161 0.631 0.270
O 0.409 0.381 0.833
O 0.338 0.871 0.229
O 0.270 0.138 0.358
O 0.981 0.613 0.061
O 0.231 0.365 0.139
O 0.519 0.887 0.436
O 0.874 0.126 0.453
O 0.124 0.875 0.546
O 0.089 0.121 0.166
O 0.661 0.130 0.270
O 0.410 0.381 0.333
O 0.839 0.371 0.228
O 0.268 0.138 0.858
O 0.980 0.614 0.561
O 0.231 0.364 0.639
O 0.518 0.888 0.937
O 0.875 0.125 0.953
O 0.124 0.876 0.045
O 0.588 0.621 0.165
O 0.658 0.130 0.771
O 0.911 0.881 0.333
O 0.839 0.371 0.728
O 0.769 0.638 0.858
O 0.482 0.113 0.560
O 0.732 0.865 0.639
O 0.020 0.387 0.936
O 0.373 0.627 0.952
O 0.624 0.375 0.046
O 0.590 0.621 0.664
O 0.159 0.631 0.770
O 0.910 0.880 0.833
O 0.339 0.872 0.727
The shared sites:
1 0.967 0.751 0.195
2 0.282 0.001 0.054
3 0.531 0.752 0.300
4 0.220 0.502 0.442
5 0.468 0.250 0.195
6 0.284 0.000 0.554
7 0.033 0.251 0.301
8 0.219 0.501 0.945
9 0.467 0.250 0.695
10 0.781 0.502 0.553
11 0.029 0.250 0.802
12 0.716 0.999 0.944
13 0.968 0.750 0.695
14 0.782 0.500 0.055
15 0.534 0.752 0.801
16 0.720 0.001 0.442

Each line gives the elements on the shared sites in that order, the space group before relaxing if it isn't P1, the number of arrangements that symmetry makes the same as this one, the relaxed volume in Å³/atom, and the energy in meV per atom above the lowest state of Ru5W3O20 that the search found. These are the 100 lowest of the 1050, in no order.

Ru W Ru W W Ru W W Ru W Ru Ru Ru Ru Ru Ru, ×8, 10.81, +14.3
Ru Ru Ru W Ru Ru W W Ru Ru Ru W W W Ru Ru, ×8, 10.85, +18.0
W Ru Ru Ru Ru Ru W W W Ru Ru W Ru W Ru Ru, ×8, 10.83, +18.2
Ru W W Ru W Ru Ru Ru Ru W W Ru Ru Ru Ru W, ×8, 10.82, +19.4
Ru W Ru W Ru Ru W Ru Ru W Ru W W Ru Ru Ru, P-1, ×4, 10.84, +16.2
W Ru Ru W Ru W Ru Ru Ru W W Ru Ru Ru Ru W, ×4, 10.86, +16.2
W Ru Ru Ru Ru Ru W Ru W Ru Ru W Ru W W Ru, P-1, ×4, 10.82, +17.9
Ru Ru Ru W Ru Ru W Ru Ru Ru Ru W W W W Ru, ×8, 10.83, +19.1
Ru W Ru W W Ru W Ru Ru W Ru Ru Ru Ru W Ru, ×8, 10.83, +13.4
Ru W Ru Ru W W Ru Ru Ru Ru Ru W Ru Ru W W, P-1, ×4, 10.82, +14.2
Ru W Ru Ru Ru Ru W W W Ru Ru W Ru W Ru Ru, P-1, ×4, 10.85, +15.8
Ru W Ru W W Ru W Ru Ru Ru Ru Ru W Ru W Ru, P-1, ×4, 10.82, +18.7
W Ru Ru W W Ru W W Ru W Ru Ru Ru Ru Ru Ru, ×8, 10.81, +18.1
Ru W Ru W W Ru W W Ru Ru Ru Ru W Ru Ru Ru, ×8, 10.83, +15.5
Ru W Ru Ru W Ru Ru Ru W Ru Ru W Ru Ru W W, ×8, 10.82, +14.6
Ru W W Ru Ru Ru W Ru W Ru Ru W W Ru Ru Ru, P-1, ×4, 10.88, +17.1
W Ru Ru W Ru Ru Ru Ru Ru W Ru W Ru Ru W W, ×8, 10.84, +17.9
Ru W Ru W W Ru Ru W Ru W W Ru Ru Ru Ru Ru, ×8, 10.82, +17.1
Ru W Ru W W Ru W Ru Ru W Ru W Ru Ru Ru Ru, P-1, ×4, 10.81, +15.1
Ru W Ru W W Ru Ru Ru Ru W W Ru Ru Ru W Ru, ×8, 10.85, +17.8
Ru W W Ru W W Ru Ru W Ru Ru W Ru Ru Ru Ru, ×8, 10.82, +14.0
Ru W Ru W Ru W W W Ru Ru W Ru Ru Ru Ru Ru, ×4, 10.82, +16.7
Ru W Ru Ru W Ru W Ru W W Ru W Ru Ru Ru Ru, ×8, 10.80, +19.0
Ru Ru W Ru W Ru Ru Ru W Ru Ru W Ru Ru W W, ×4, 10.82, +16.7
Ru W Ru W Ru W W Ru W Ru Ru Ru Ru Ru W Ru, ×8, 10.82, +17.4
Ru W Ru W W W Ru W Ru Ru W Ru Ru Ru Ru Ru, P-1, ×4, 10.83, +14.8
W Ru Ru W Ru Ru W Ru Ru W W Ru Ru Ru W Ru, ×8, 10.86, +17.6
Ru W Ru W Ru Ru W W W Ru Ru Ru W Ru Ru Ru, ×8, 10.86, +17.2
Ru W Ru Ru W Ru W Ru Ru W Ru W W Ru Ru Ru, ×8, 10.83, +16.8
W Ru Ru W W Ru Ru Ru Ru W W Ru Ru Ru Ru W, ×8, 10.87, +18.4
Ru Ru Ru W W W W Ru Ru W Ru W Ru Ru Ru Ru, ×8, 10.82, +19.4
Ru Ru W Ru W Ru Ru Ru Ru W Ru W Ru Ru W W, ×8, 10.83, +17.2
W Ru Ru W Ru Ru W Ru Ru W W Ru Ru W Ru Ru, ×8, 10.82, +12.3
W Ru Ru W Ru Ru W Ru W W Ru Ru Ru W Ru Ru, ×8, 10.79, +18.8
Ru W W Ru Ru W W Ru W Ru Ru W Ru Ru Ru Ru, ×8, 10.84, +15.3
Ru Ru Ru Ru Ru Ru W W W Ru W W Ru W Ru Ru, ×8, 10.80, +19.9
Ru W Ru W W W W W Ru Ru Ru Ru Ru Ru Ru Ru, P-1, ×4, 10.82, +15.4
Ru Ru Ru W W Ru W Ru Ru W W Ru Ru W Ru Ru, ×8, 10.80, +19.7
Ru Ru Ru Ru W W W Ru W Ru W Ru Ru Ru Ru W, ×8, 10.79, +18.2
Ru Ru Ru W W Ru W W Ru Ru W Ru W Ru Ru Ru, ×8, 10.82, +17.5
Ru W Ru Ru W W W W Ru Ru W Ru Ru Ru Ru Ru, ×8, 10.82, +15.6
Ru W W Ru Ru Ru Ru Ru Ru W Ru W Ru Ru W W, ×8, 10.82, +18.2
Ru Ru Ru W W W W Ru Ru W Ru Ru Ru Ru W Ru, ×8, 10.84, +17.5
Ru W Ru Ru W Ru Ru Ru Ru W Ru W Ru Ru W W, ×8, 10.84, +17.4
Ru W W Ru W Ru W Ru Ru Ru Ru W W Ru Ru Ru, ×8, 10.83, +18.6
Ru W W Ru Ru Ru W W W Ru W Ru Ru Ru Ru Ru, ×8, 10.85, +19.5
Ru W Ru W W Ru Ru Ru Ru W Ru W W Ru Ru Ru, ×4, 10.83, +17.8
Ru Ru Ru W Ru Ru W W W Ru W Ru Ru W Ru Ru, ×8, 10.81, +12.9
Ru W Ru Ru W Ru W Ru W Ru Ru W Ru Ru W Ru, ×8, 10.82, +14.6
Ru W Ru Ru W W W Ru Ru Ru Ru W Ru Ru W Ru, ×8, 10.82, +16.0
Ru W W Ru Ru Ru W W W Ru Ru W Ru Ru Ru Ru, ×8, 10.87, +16.3
Ru W Ru W W Ru Ru Ru Ru W Ru Ru Ru Ru W W, ×8, 10.85, +19.7
Ru W W Ru W W Ru Ru Ru Ru Ru W Ru Ru Ru W, P-1, ×4, 10.80, +14.4
Ru Ru Ru W W Ru W Ru Ru Ru Ru W W Ru W Ru, ×4, 10.82, +19.6
Ru W Ru W W W Ru Ru W Ru W Ru Ru Ru Ru Ru, ×8, 10.82, +14.4
Ru Ru Ru W W W W Ru W W Ru Ru Ru Ru Ru Ru, ×8, 10.80, +19.4
Ru W Ru Ru W W W Ru W Ru W Ru Ru Ru Ru Ru, ×4, 10.81, +16.0
Ru Ru Ru W Ru Ru W Ru Ru W Ru W W Ru W Ru, ×8, 10.83, +15.3
W Ru Ru W W W W Ru Ru Ru W Ru Ru Ru Ru Ru, ×8, 10.83, +19.6
Ru W Ru Ru W Ru W W Ru Ru W Ru Ru W Ru Ru, ×8, 10.81, +19.6
Ru W W Ru Ru Ru W W W Ru Ru Ru Ru W Ru Ru, ×8, 10.87, +16.7
Ru W Ru Ru W Ru W W W Ru Ru Ru Ru W Ru Ru, ×8, 10.81, +18.2
Ru W Ru W W Ru W Ru W Ru W Ru Ru Ru Ru Ru, P-1, ×4, 10.80, +14.7
Ru W W Ru W Ru Ru W Ru Ru W Ru Ru Ru Ru W, ×8, 10.82, +19.5
Ru W W Ru W Ru Ru Ru Ru Ru W Ru Ru Ru W W, ×8, 10.82, +19.2
Ru W Ru W W W W Ru Ru Ru W Ru Ru Ru Ru Ru, ×8, 10.82, +12.3
W Ru Ru W Ru Ru W Ru Ru Ru Ru W W W Ru Ru, ×8, 10.83, +16.7
Ru W Ru W Ru Ru W W Ru Ru Ru W W Ru Ru Ru, ×8, 10.85, +18.9
W Ru Ru W Ru Ru W Ru Ru W Ru W Ru Ru W Ru, ×8, 10.82, +17.9
Ru W Ru W W W W Ru W Ru Ru Ru Ru Ru Ru Ru, ×8, 10.82, +13.8
Ru W W Ru W Ru Ru Ru W Ru Ru Ru Ru Ru W W, P-1, ×4, 10.81, +15.9
W W W Ru Ru Ru Ru Ru W Ru Ru W Ru Ru W Ru, ×8, 10.80, +19.5
Ru W Ru W W Ru Ru Ru Ru Ru Ru W W Ru W Ru, ×8, 10.83, +16.3
Ru W Ru W W Ru W Ru Ru Ru W Ru W Ru Ru Ru, ×8, 10.82, +17.4
Ru W Ru W W Ru W Ru W Ru Ru Ru W Ru Ru Ru, ×8, 10.83, +18.7
W Ru Ru W W Ru W Ru Ru W W Ru Ru Ru Ru Ru, ×8, 10.83, +16.7
Ru Ru Ru W W W W Ru W Ru W Ru Ru Ru Ru Ru, P-1, ×4, 10.81, +14.5
Ru W Ru Ru Ru W W W W Ru Ru W Ru Ru Ru Ru, ×8, 10.83, +16.3
Ru W W Ru Ru Ru Ru Ru Ru Ru Ru W Ru W W W, ×8, 10.83, +19.7
Ru W Ru W W W W Ru Ru W Ru Ru Ru Ru Ru Ru, ×8, 10.83, +16.1
Ru W Ru W Ru Ru Ru W W Ru W Ru Ru W Ru Ru, ×8, 10.81, +18.6
Ru W Ru W W Ru W Ru W W Ru Ru Ru Ru Ru Ru, ×8, 10.79, +16.9
Ru W Ru W W Ru W Ru Ru W W Ru Ru Ru Ru Ru, ×8, 10.82, +12.8
W Ru Ru W Ru Ru W W Ru Ru W Ru Ru W Ru Ru, ×8, 10.82, +13.5
Ru W Ru Ru Ru Ru W W W Ru W Ru Ru W Ru Ru, ×8, 10.83, +13.3
Ru W Ru Ru W Ru Ru W W Ru W Ru Ru Ru Ru W, ×8, 10.82, +17.6
W Ru Ru W Ru Ru W Ru W Ru Ru Ru Ru W W Ru, P-1, ×4, 10.81, +18.5
Ru Ru Ru W Ru Ru W W Ru W W Ru Ru W Ru Ru, ×4, 10.81, +16.0
Ru Ru Ru W Ru Ru W W W W Ru Ru Ru W Ru Ru, ×8, 10.79, +19.7
Ru W Ru W Ru W Ru Ru W Ru Ru W Ru Ru W Ru, ×8, 10.82, +19.7
Ru W W Ru W Ru Ru Ru Ru Ru Ru W W Ru Ru W, ×8, 10.81, +13.4
Ru W Ru W W W Ru Ru Ru Ru Ru Ru Ru Ru W W, ×8, 10.85, +17.4
Ru W Ru Ru W Ru W Ru Ru Ru Ru W W Ru W Ru, P-1, ×4, 10.82, +17.2
Ru W W Ru W Ru Ru Ru W Ru Ru W Ru Ru W Ru, P-1, ×4, 10.83, +14.7
Ru W W Ru Ru Ru W Ru Ru Ru Ru W W Ru W Ru, ×8, 10.85, +17.2
W Ru Ru W Ru W W Ru W Ru W Ru Ru Ru Ru Ru, ×8, 10.82, +17.9
Ru W W Ru Ru Ru W W Ru Ru Ru W W Ru Ru Ru, ×8, 10.86, +18.5
Ru W W Ru W Ru Ru W W Ru Ru W Ru Ru Ru Ru, ×8, 10.85, +16.1
Ru W Ru W Ru Ru W Ru Ru W W Ru W Ru Ru Ru, ×8, 10.83, +17.7
Ru Ru Ru Ru W W W Ru W Ru Ru W Ru Ru W Ru, ×8, 10.81, +16.5

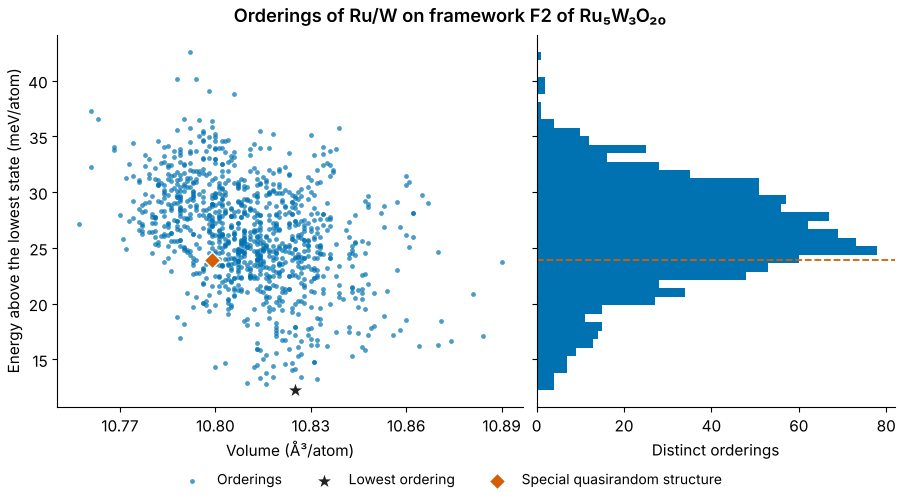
The 1,050 distinct orderings of Ru/W in the 56-atom cell of framework F2 lie from +12.3 to +42.6 meV/atom once relaxed. The special quasirandom structure lies at +23.9. The mean over all arrangements is +26.1.
